# Photoelasticity: CaAlSClO, polymorph S2

The nominal charges in CaAlSClO are Ca +2, Al +3, S -2, Cl -1 and O -2.

The modes are from r²SCAN+rVV10, and the response to a field from r²SCAN, in our DFT code.

A strain changes the refractive indices. The photoelastic tensor p is the slope of the inverse of ε∞ against the strain.

The relaxed cell was strained in each of the six ways, in both senses, with the atoms held at their fractional places. The stress in GPa, positive in tension, and the forces in eV/Å are from r²SCAN+rVV10 on a mesh of 4×3×2 k-points. ε∞ is from r²SCAN on a mesh of 3×2×2. Shears are engineering strains, and tensors are listed as xx, yy, zz, yz, xz and xy. Our DFT code returned:

```
strain xx +1%
stress 1.4188 0.4211 0.3740 0.0358 0.0164 -0.0465
ε∞ 3.235373 3.181041 3.116793 -0.002624 0.009040 -0.018255
O1 0.06170 0.10835 -0.03587
O2 0.04280 0.08333 0.05392
O3 -0.01444 0.04286 -0.03742
O4 0.04083 0.02719 0.04033
O5 0.00728 0.08366 -0.06031
O6 0.08089 0.08309 0.05616
O7 0.07412 0.03992 -0.04545
O8 0.00178 0.03173 0.02109
O9 0.08132 0.06498 -0.06442
O10 0.06259 0.07688 0.05704
O11 0.00621 0.03531 -0.02449
O12 0.04723 0.04890 0.04619
Al1 -0.10901 -0.06278 -0.10408
Al2 -0.02807 -0.05041 0.14782
Al3 0.04280 -0.03599 -0.11184
Al4 -0.14379 -0.05903 0.08563
Al5 -0.13603 -0.07181 -0.08510
Al6 0.05577 -0.07008 0.10070
Al7 -0.00278 -0.07103 -0.13362
Al8 -0.11830 -0.04883 0.10092
Al9 -0.11190 -0.05752 -0.10212
Al10 0.03452 -0.05881 0.08082
Al11 0.03711 -0.05265 -0.13669
Al12 -0.12501 -0.05657 0.10995
S1 0.04230 -0.03059 -0.02022
S2 -0.03087 0.02631 0.04082
S3 0.02417 -0.02004 -0.04381
S4 -0.00129 0.01334 0.01629
S5 -0.00944 -0.01652 -0.01864
S6 -0.02529 -0.01305 0.04676
S7 0.00383 -0.01739 -0.01362
S8 0.04566 -0.00185 0.03485
S9 0.07907 0.01370 0.01520
S10 0.01810 0.00786 0.04832
S11 -0.03070 -0.01172 -0.06719
S12 0.00512 0.00607 0.00819
Cl1 0.02807 -0.01642 0.01934
Cl2 -0.00922 -0.01912 -0.01565
Cl3 -0.02836 0.01916 -0.01729
Cl4 -0.00944 0.01557 0.01250
Cl5 0.00914 0.01850 0.01606
Cl6 0.01124 -0.01669 -0.01036
Cl7 -0.06096 -0.01045 -0.01200
Cl8 -0.01537 -0.01564 -0.02405
Cl9 0.01842 0.01733 0.02081
Cl10 0.05806 0.00981 0.01013
Cl11 -0.01472 0.00870 -0.00116
Cl12 0.01607 -0.01149 -0.00088
Ca1 -0.00541 0.00401 -0.02849
Ca2 -0.01134 0.01006 0.01300
Ca3 -0.01710 0.00722 -0.00978
Ca4 0.01628 -0.00657 0.00849
Ca5 0.02178 -0.00674 -0.01568
Ca6 -0.00039 0.01514 0.03892
Ca7 -0.01440 0.00638 -0.02714
Ca8 0.00106 -0.00288 0.02819
Ca9 -0.00301 -0.01560 -0.03835
Ca10 -0.01377 0.01533 0.01040
Ca11 0.01159 -0.00561 -0.01266
Ca12 0.00347 -0.00685 0.02954

strain xx -1%
stress -1.4996 -0.4479 -0.4003 -0.0407 -0.0187 0.0467
ε∞ 3.255335 3.200885 3.139982 -0.000266 0.007904 -0.018349
O1 -0.08300 -0.11752 0.04254
O2 -0.05348 -0.09252 -0.06060
O3 0.01545 -0.04092 0.03593
O4 -0.04386 -0.02585 -0.04673
O5 -0.02179 -0.09219 0.06505
O6 -0.09709 -0.09387 -0.06213
O7 -0.08786 -0.03881 0.05824
O8 -0.00663 -0.03477 -0.03044
O9 -0.09732 -0.07273 0.07245
O10 -0.07923 -0.08661 -0.06352
O11 -0.00894 -0.04017 0.02904
O12 -0.06035 -0.05147 -0.05307
Al1 0.12087 0.07015 0.11228
Al2 0.03022 0.05529 -0.15806
Al3 -0.04289 0.04008 0.11935
Al4 0.16882 0.06395 -0.08641
Al5 0.15959 0.07616 0.08216
Al6 -0.05387 0.07561 -0.10168
Al7 0.01447 0.07573 0.14077
Al8 0.13472 0.05956 -0.10404
Al9 0.13124 0.06480 0.10667
Al10 -0.03220 0.06028 -0.08136
Al11 -0.03700 0.05888 0.14417
Al12 0.14607 0.06153 -0.11428
S1 -0.04498 0.03403 0.01991
S2 0.03188 -0.02863 -0.04218
S3 -0.02517 0.02151 0.04491
S4 0.00283 -0.01599 -0.01706
S5 0.00917 0.01641 0.01834
S6 0.02722 0.01194 -0.04690
S7 -0.00761 0.01440 0.01509
S8 -0.04768 -0.00234 -0.03525
S9 -0.08012 -0.01530 -0.01920
S10 -0.01918 -0.00907 -0.04910
S11 0.03127 0.01367 0.07006
S12 -0.00386 -0.00516 -0.00731
Cl1 -0.02706 0.01726 -0.02096
Cl2 0.00558 0.01862 0.02114
Cl3 0.02661 -0.01867 0.02052
Cl4 0.00844 -0.01728 -0.01088
Cl5 -0.00616 -0.01738 -0.02136
Cl6 -0.00926 0.01653 0.01029
Cl7 0.05969 0.01246 0.01095
Cl8 0.01546 0.01729 0.02350
Cl9 -0.01779 -0.01748 -0.02490
Cl10 -0.05771 -0.01208 -0.01007
Cl11 0.01437 -0.01231 0.00306
Cl12 -0.01523 0.01587 -0.00142
Ca1 0.00618 -0.00326 0.02665
Ca2 0.01042 -0.01314 -0.01118
Ca3 0.02038 -0.00214 0.00674
Ca4 -0.02081 0.00330 -0.00716
Ca5 -0.01999 0.00435 0.01739
Ca6 0.00438 -0.01408 -0.03941
Ca7 0.01366 -0.00818 0.02779
Ca8 -0.00421 0.00065 -0.02867
Ca9 0.00110 0.01718 0.03945
Ca10 0.01478 -0.01569 -0.01025
Ca11 -0.01025 0.00957 0.01101
Ca12 -0.00229 0.00852 -0.02989

strain yy +1%
stress 0.4228 1.3606 0.3422 0.0096 0.0037 -0.0292
ε∞ 3.233037 3.178503 3.116655 -0.000274 0.007955 -0.018455
O1 -0.06880 0.02431 0.04365
O2 -0.06487 0.02244 -0.02087
O3 -0.11238 -0.00457 0.03532
O4 -0.07607 -0.03364 -0.06399
O5 -0.05854 -0.01321 0.03790
O6 -0.06149 -0.04013 -0.04096
O7 -0.09630 -0.00464 0.09024
O8 -0.09562 -0.02446 -0.06004
O9 -0.05469 0.00079 0.01302
O10 -0.04686 -0.00643 -0.02585
O11 -0.08920 -0.01057 0.05730
O12 -0.11341 -0.01629 -0.06600
Al1 0.08398 -0.08382 -0.10246
Al2 0.07021 0.08945 0.10083
Al3 0.08487 0.11693 -0.09299
Al4 0.03729 -0.05887 0.11821
Al5 0.06076 -0.03391 -0.09694
Al6 0.10466 0.06072 0.10107
Al7 0.09224 0.07609 -0.11008
Al8 0.05484 -0.04985 0.10324
Al9 0.05891 -0.03191 -0.12652
Al10 0.09885 0.09704 0.09061
Al11 0.07038 0.08207 -0.09448
Al12 0.09471 -0.03428 0.15131
S1 0.01710 -0.02690 -0.03533
S2 -0.00970 0.01572 0.01012
S3 0.02077 -0.01242 -0.00184
S4 -0.01482 -0.00673 0.01997
S5 -0.02132 0.00373 -0.03557
S6 0.00194 -0.06745 0.01029
S7 -0.00762 -0.01903 0.00620
S8 0.03165 -0.00389 0.04153
S9 -0.00591 0.02768 -0.07042
S10 0.02594 -0.01582 0.00633
S11 -0.02186 -0.00291 -0.02982
S12 0.01195 -0.01039 0.02914
Cl1 0.00963 -0.00688 0.00051
Cl2 -0.00859 -0.06932 0.01582
Cl3 -0.01047 0.00813 0.00089
Cl4 -0.01433 0.00828 0.00679
Cl5 0.01028 0.06945 -0.01583
Cl6 0.01317 -0.00963 -0.00487
Cl7 -0.00841 -0.01305 -0.00555
Cl8 -0.02088 -0.02570 -0.04229
Cl9 0.01938 0.02604 0.04189
Cl10 0.00812 0.01367 0.00405
Cl11 -0.00505 -0.00152 0.01091
Cl12 0.00520 -0.00050 -0.00797
Ca1 0.00157 0.01010 0.02043
Ca2 0.00205 -0.01366 0.04115
Ca3 0.02190 -0.00925 -0.01032
Ca4 -0.02169 0.00994 0.00770
Ca5 -0.02056 -0.00331 -0.05629
Ca6 0.00280 -0.01427 0.02459
Ca7 0.01870 -0.00873 -0.00269
Ca8 -0.00391 -0.01204 -0.02149
Ca9 -0.00311 0.01137 -0.02684
Ca10 0.02497 -0.00379 0.06294
Ca11 -0.00378 0.01557 -0.03568
Ca12 -0.01861 0.01425 -0.00001

strain yy -1%
stress -0.4462 -1.4484 -0.3635 -0.0057 -0.0083 0.0304
ε∞ 3.257145 3.204032 3.140057 -0.002649 0.009007 -0.018132
O1 0.06970 -0.02026 -0.04592
O2 0.07161 -0.02104 0.02563
O3 0.12993 0.01703 -0.04654
O4 0.08964 0.04475 0.07072
O5 0.05914 0.01892 -0.04587
O6 0.06769 0.04649 0.04704
O7 0.10464 0.01402 -0.09413
O8 0.10593 0.02979 0.06343
O9 0.05932 0.00144 -0.01580
O10 0.04821 0.00852 0.03039
O11 0.10163 0.01589 -0.06435
O12 0.12271 0.02586 0.07405
Al1 -0.09826 0.09048 0.11139
Al2 -0.08259 -0.10408 -0.10714
Al3 -0.09332 -0.13359 0.09654
Al4 -0.04096 0.06054 -0.12328
Al5 -0.06676 0.03642 0.09717
Al6 -0.11141 -0.07475 -0.10102
Al7 -0.09437 -0.09163 0.11532
Al8 -0.06202 0.05922 -0.10781
Al9 -0.06638 0.03551 0.13422
Al10 -0.10338 -0.11825 -0.09044
Al11 -0.07964 -0.09568 0.09858
Al12 -0.10396 0.03390 -0.16021
S1 -0.01929 0.03056 0.03463
S2 0.01065 -0.01813 -0.01054
S3 -0.02124 0.01247 0.00101
S4 0.01664 0.00601 -0.01895
S5 0.02124 -0.00533 0.03454
S6 -0.00167 0.06694 -0.01064
S7 0.00711 0.01445 -0.00392
S8 -0.03512 0.00195 -0.04059
S9 0.00768 -0.02978 0.06961
S10 -0.02738 0.01604 -0.00601
S11 0.02431 0.00237 0.03109
S12 -0.01376 0.01297 -0.02949
Cl1 -0.00949 0.00685 -0.00044
Cl2 0.00713 0.07168 -0.01424
Cl3 0.00972 -0.00676 0.00061
Cl4 0.01225 -0.00727 -0.00577
Cl5 -0.00953 -0.07128 0.01448
Cl6 -0.00989 0.00692 0.00553
Cl7 0.00610 0.01492 0.00300
Cl8 0.02543 0.02649 0.04328
Cl9 -0.02288 -0.02538 -0.04774
Cl10 -0.00684 -0.01578 -0.00249
Cl11 0.00249 0.00105 -0.01016
Cl12 -0.00209 0.00184 0.00654
Ca1 -0.00210 -0.01032 -0.02669
Ca2 -0.00434 0.01160 -0.04389
Ca3 -0.02201 0.01570 0.00607
Ca4 0.02051 -0.01467 -0.00512
Ca5 0.02489 0.00322 0.06163
Ca6 -0.00021 0.01697 -0.02389
Ca7 -0.02245 0.00745 0.00085
Ca8 0.00186 0.01100 0.02563
Ca9 0.00240 -0.01112 0.02703
Ca10 -0.02589 0.00246 -0.06743
Ca11 0.00645 -0.01243 0.03819
Ca12 0.02220 -0.01318 0.00231

strain zz +1%
stress 0.3756 0.3419 1.5614 0.0165 0.0105 0.0225
ε∞ 3.235014 3.182967 3.128732 -0.001180 0.008368 -0.017337
O1 -0.01125 -0.04283 0.10146
O2 -0.00573 -0.02017 -0.04232
O3 0.04159 0.00212 -0.09702
O4 0.01753 0.01046 0.01679
O5 -0.01559 -0.03011 0.04977
O6 -0.02902 -0.02902 -0.02085
O7 0.01873 0.00477 -0.02030
O8 0.03082 0.00256 0.03843
O9 -0.00631 -0.01342 0.02042
O10 -0.01611 -0.02606 -0.03923
O11 0.02821 0.00885 -0.04141
O12 0.03615 0.03307 0.03564
Al1 -0.01186 0.08963 0.14048
Al2 -0.06866 -0.01860 -0.13863
Al3 -0.10093 -0.02699 0.11978
Al4 0.06154 0.08754 -0.13296
Al5 0.08114 0.13220 0.11777
Al6 -0.10627 0.00416 -0.15259
Al7 -0.08793 0.01725 0.16486
Al8 -0.00175 0.09960 -0.08573
Al9 0.04326 0.09593 0.14212
Al10 -0.14524 -0.06247 -0.10731
Al11 -0.05778 -0.03467 0.13756
Al12 0.02065 0.06585 -0.19837
S1 0.03016 -0.01531 0.23850
S2 0.01781 -0.04962 -0.23432
S3 -0.04813 -0.06540 0.19441
S4 0.08252 0.01002 -0.18060
S5 0.08458 -0.00851 0.20814
S6 -0.06412 -0.10761 -0.22430
S7 0.01109 -0.06835 0.20289
S8 0.04332 -0.03531 -0.23240
S9 0.11119 0.06643 0.21221
S10 -0.02887 -0.05939 -0.20958
S11 0.00761 -0.04157 0.26117
S12 0.04088 0.02125 -0.24551
Cl1 0.01900 -0.00877 0.06815
Cl2 -0.01958 -0.03089 -0.04295
Cl3 -0.01694 0.01191 -0.06535
Cl4 -0.01034 0.00429 0.02037
Cl5 0.02203 0.03196 0.04409
Cl6 0.01087 -0.00410 -0.01734
Cl7 -0.02966 -0.00904 0.04379
Cl8 0.00924 0.00724 -0.05627
Cl9 -0.00928 -0.00751 0.05598
Cl10 0.03048 0.00746 -0.04471
Cl11 -0.01625 0.00123 0.02650
Cl12 0.01800 -0.00163 -0.02570
Ca1 -0.00723 -0.01225 -0.03666
Ca2 -0.01554 -0.00175 -0.00865
Ca3 -0.00238 0.02075 -0.00757
Ca4 0.00250 -0.01986 0.00478
Ca5 0.00269 0.01933 0.02275
Ca6 0.00842 -0.00209 0.00914
Ca7 0.00250 -0.00659 -0.02116
Ca8 0.00379 0.01197 0.03193
Ca9 -0.00877 0.00374 -0.00473
Ca10 -0.00321 -0.02276 -0.02369
Ca11 0.01341 0.00297 0.00944
Ca12 -0.00697 0.00812 0.01891

strain zz -1%
stress -0.3986 -0.3638 -1.6608 -0.0172 -0.0153 -0.0268
ε∞ 3.255143 3.199014 3.128400 -0.001766 0.008565 -0.019290
O1 0.00647 0.04866 -0.10523
O2 0.00731 0.02255 0.04689
O3 -0.04123 0.00320 0.09704
O4 -0.01649 -0.00682 -0.01996
O5 0.01105 0.03403 -0.05581
O6 0.03004 0.03011 0.02241
O7 -0.02352 0.00034 0.02735
O8 -0.03508 -0.00311 -0.04689
O9 0.00654 0.01508 -0.02283
O10 0.01373 0.02851 0.04372
O11 -0.02937 -0.01125 0.04518
O12 -0.04205 -0.03240 -0.03695
Al1 0.00715 -0.09776 -0.16019
Al2 0.07163 0.01773 0.16219
Al3 0.11283 0.02675 -0.13747
Al4 -0.06297 -0.09941 0.15560
Al5 -0.08483 -0.14673 -0.13622
Al6 0.12040 -0.00535 0.17888
Al7 0.10418 -0.02321 -0.18850
Al8 0.00303 -0.10570 0.10290
Al9 -0.04603 -0.10495 -0.16461
Al10 0.16296 0.06136 0.12174
Al11 0.06323 0.03883 -0.16195
Al12 -0.02187 -0.07343 0.22731
S1 -0.03522 0.01853 -0.26636
S2 -0.01992 0.05508 0.25933
S3 0.05401 0.07314 -0.21637
S4 -0.09122 -0.01266 0.20051
S5 -0.09577 0.00783 -0.23105
S6 0.07092 0.11522 0.24125
S7 -0.01425 0.07170 -0.22033
S8 -0.04984 0.03569 0.25789
S9 -0.11976 -0.07285 -0.23060
S10 0.03246 0.06601 0.23185
S11 -0.00764 0.04719 -0.28911
S12 -0.04609 -0.02262 0.27287
Cl1 -0.02033 0.00942 -0.07355
Cl2 0.01975 0.03120 0.04971
Cl3 0.01746 -0.01142 0.07236
Cl4 0.00948 -0.00484 -0.01865
Cl5 -0.02287 -0.03180 -0.05057
Cl6 -0.00895 0.00269 0.01718
Cl7 0.02970 0.01034 -0.05009
Cl8 -0.00929 -0.00775 0.05574
Cl9 0.01027 0.00972 -0.06028
Cl10 -0.03174 -0.00874 0.04993
Cl11 0.01653 -0.00258 -0.02421
Cl12 -0.01788 0.00366 0.02296
Ca1 0.00750 0.01443 0.03744
Ca2 0.01570 -0.00098 0.01309
Ca3 0.00339 -0.01674 0.00323
Ca4 -0.00481 0.01764 -0.00208
Ca5 -0.00064 -0.02268 -0.02669
Ca6 -0.00564 0.00435 -0.00497
Ca7 -0.00448 0.00563 0.02165
Ca8 -0.00660 -0.01550 -0.03419
Ca9 0.00790 -0.00345 0.00095
Ca10 0.00502 0.02424 0.02924
Ca11 -0.01296 0.00090 -0.01396
Ca12 0.00868 -0.00706 -0.01871

strain yz +2%
stress 0.0629 -0.0035 0.0107 0.8053 0.0477 0.0090
ε∞ 3.243925 3.195721 3.130048 0.002518 0.010033 -0.019067
O1 0.05794 0.11563 -0.10328
O2 -0.06279 -0.05903 -0.04998
O3 -0.01644 0.08749 -0.01379
O4 0.01342 -0.13944 0.00936
O5 0.05794 0.11367 -0.08879
O6 -0.08408 -0.08329 -0.05824
O7 -0.00763 0.19413 -0.00426
O8 0.00395 -0.13265 -0.00089
O9 0.07909 0.05835 -0.04386
O10 -0.03911 -0.06055 -0.05776
O11 -0.03307 0.12938 0.02231
O12 0.07039 -0.14666 0.05960
Al1 -0.05374 -0.22818 0.19785
Al2 -0.00646 0.19174 -0.02494
Al3 0.01443 -0.18493 -0.03299
Al4 0.02651 0.23429 0.20074
Al5 0.00028 -0.21205 0.27654
Al6 0.01495 0.18180 0.00882
Al7 -0.03443 -0.21002 0.05846
Al8 0.03701 0.21721 0.21879
Al9 -0.05001 -0.27191 0.20610
Al10 -0.03970 0.15210 -0.09419
Al11 0.02879 -0.18326 -0.07673
Al12 0.02208 0.29868 0.14726
S1 -0.02416 -0.01321 -0.03594
S2 0.03922 -0.02233 -0.10030
S3 0.01864 0.03177 -0.15418
S4 -0.01637 0.00366 0.03804
S5 0.01513 -0.02144 -0.01406
S6 -0.11933 -0.00900 -0.23819
S7 -0.02622 0.04321 -0.14148
S8 -0.02189 0.03595 -0.06793
S9 0.12583 -0.08761 0.13561
S10 -0.01662 -0.02792 -0.12621
S11 0.03666 -0.02669 -0.09783
S12 0.00699 0.01095 0.03852
Cl1 0.00556 -0.00315 -0.01311
Cl2 0.03632 0.03068 -0.04636
Cl3 -0.00882 0.00505 0.02541
Cl4 -0.03866 0.01839 0.01996
Cl5 -0.03571 -0.03111 0.05655
Cl6 0.03808 -0.02030 -0.01093
Cl7 -0.04723 -0.00677 -0.01228
Cl8 -0.00181 -0.07731 0.01944
Cl9 0.00348 0.07944 -0.02072
Cl10 0.04830 0.00339 0.01390
Cl11 0.01345 0.02862 0.00614
Cl12 -0.01207 -0.02266 -0.00107
Ca1 0.03159 0.05752 -0.04416
Ca2 -0.00409 0.08956 0.00047
Ca3 -0.06354 -0.00081 0.03310
Ca4 0.06293 0.00158 -0.04780
Ca5 0.02783 -0.10496 0.04430
Ca6 -0.00271 0.03936 -0.00623
Ca7 -0.00886 0.01137 -0.01329
Ca8 -0.03777 -0.05787 0.03713
Ca9 -0.00020 -0.04078 0.00642
Ca10 -0.03049 0.11507 -0.04858
Ca11 0.00055 -0.07964 0.00022
Ca12 0.00669 -0.01454 0.00933

strain yz -2%
stress -0.0901 -0.0340 -0.0568 -0.8008 -0.0499 -0.0105
ε∞ 3.246351 3.187032 3.127095 -0.005422 0.006875 -0.017507
O1 -0.05688 -0.09405 0.09329
O2 0.07070 0.07598 0.06203
O3 0.02520 -0.08272 0.00236
O4 -0.00218 0.14477 -0.00137
O5 -0.05677 -0.09324 0.07467
O6 0.09204 0.09868 0.06697
O7 0.01211 -0.18531 0.00271
O8 0.00231 0.13573 0.00217
O9 -0.07025 -0.04301 0.03329
O10 0.04603 0.07591 0.07312
O11 0.04152 -0.12902 -0.02957
O12 -0.06779 0.14906 -0.05494
Al1 0.04287 0.21126 -0.18952
Al2 -0.00693 -0.19461 0.02330
Al3 -0.01956 0.18384 0.03378
Al4 -0.03223 -0.25137 -0.20977
Al5 -0.01065 0.18346 -0.28495
Al6 -0.01577 -0.18739 -0.00443
Al7 0.03594 0.20168 -0.06255
Al8 -0.04391 -0.23147 -0.21996
Al9 0.04062 0.25480 -0.20039
Al10 0.04306 -0.15954 0.10421
Al11 -0.03768 0.18139 0.07527
Al12 -0.02913 -0.31517 -0.15192
S1 0.02387 0.01665 0.03790
S2 -0.04131 0.01959 0.10295
S3 -0.02027 -0.03136 0.15103
S4 0.01905 -0.00626 -0.04135
S5 -0.01542 0.02169 0.01497
S6 0.12325 0.02083 0.25380
S7 0.02654 -0.04482 0.13413
S8 0.01943 -0.03908 0.06787
S9 -0.12502 0.08212 -0.13866
S10 0.01487 0.02664 0.13257
S11 -0.03697 0.02507 0.09912
S12 -0.01042 -0.00718 -0.03948
Cl1 -0.00549 0.00440 0.01311
Cl2 -0.03649 -0.02568 0.04790
Cl3 0.00840 -0.00511 -0.02354
Cl4 0.03614 -0.01722 -0.02062
Cl5 0.03528 0.02657 -0.05805
Cl6 -0.03429 0.01713 0.01302
Cl7 0.04707 0.00611 0.00787
Cl8 0.00480 0.07650 -0.01627
Cl9 -0.00557 -0.07726 0.01265
Cl10 -0.04906 -0.00318 -0.01041
Cl11 -0.01687 -0.03190 -0.00846
Cl12 0.01605 0.02684 0.00246
Ca1 -0.03014 -0.05490 0.03857
Ca2 0.00115 -0.09023 -0.00388
Ca3 0.06231 0.00632 -0.03489
Ca4 -0.06327 -0.00508 0.04793
Ca5 -0.01990 0.09981 -0.03726
Ca6 0.00539 -0.03832 0.00819
Ca7 0.00642 -0.01330 0.01436
Ca8 0.03409 0.05414 -0.03342
Ca9 -0.00093 0.04274 -0.00659
Ca10 0.02616 -0.11030 0.04200
Ca11 0.00280 0.08181 0.00273
Ca12 -0.00429 0.01649 -0.01004

strain xz +2%
stress 0.0080 -0.0045 -0.0035 0.0436 0.8671 0.0903
ε∞ 3.249023 3.190671 3.128784 -0.000057 0.011548 -0.020001
O1 -0.07438 0.03429 -0.00808
O2 0.12138 -0.04631 -0.00974
O3 -0.09882 -0.03824 0.08923
O4 0.09101 0.02254 0.03900
O5 -0.13699 0.03830 -0.02217
O6 0.12806 -0.07363 -0.05015
O7 -0.12522 -0.02387 0.06498
O8 0.05252 0.01367 0.06389
O9 -0.16002 0.05039 -0.00109
O10 0.12795 -0.03314 -0.02214
O11 -0.08769 -0.05945 0.07197
O12 0.09332 0.08380 0.07672
Al1 -0.20199 -0.00796 -0.01929
Al2 0.32757 0.03609 -0.15910
Al3 -0.23130 -0.01712 -0.21975
Al4 0.15347 -0.00290 0.10773
Al5 -0.14332 0.03558 0.13648
Al6 0.21976 0.05697 -0.22250
Al7 -0.26692 -0.07254 -0.19958
Al8 0.21524 0.01287 -0.02266
Al9 -0.19124 -0.00493 0.07628
Al10 0.18042 -0.00874 -0.30330
Al11 -0.27747 0.01032 -0.12555
Al12 0.21230 0.00012 0.04055
S1 -0.00238 -0.02571 0.06842
S2 0.03342 0.02366 0.03863
S3 -0.03992 0.03162 -0.10437
S4 -0.00852 -0.00694 0.18790
S5 0.00575 0.00026 0.18881
S6 0.04672 -0.13769 -0.13913
S7 0.00762 -0.01474 0.01941
S8 0.03219 -0.00930 0.09529
S9 0.05828 0.11552 0.24131
S10 0.04862 -0.01952 -0.07465
S11 -0.08182 0.04594 0.02399
S12 -0.02434 0.01036 0.09599
Cl1 0.04173 0.00988 0.03113
Cl2 -0.03324 0.03540 -0.03666
Cl3 -0.03720 -0.01221 -0.03176
Cl4 0.02833 -0.03706 -0.02444
Cl5 0.03428 -0.03248 0.03788
Cl6 -0.02356 0.03588 0.02131
Cl7 -0.03586 -0.05029 -0.06523
Cl8 -0.04472 -0.00395 0.02323
Cl9 0.04397 0.00652 -0.02905
Cl10 0.03002 0.05058 0.06431
Cl11 0.00353 0.01283 -0.04048
Cl12 -0.00578 -0.01466 0.03830
Ca1 -0.04685 0.02146 -0.01097
Ca2 0.01012 -0.00629 -0.02878
Ca3 -0.02094 -0.04901 0.00058
Ca4 0.01778 0.05196 0.01007
Ca5 -0.01890 0.02805 0.00095
Ca6 0.07715 -0.00524 0.00632
Ca7 -0.04748 0.00413 0.00892
Ca8 0.04707 -0.02758 0.00819
Ca9 -0.07374 0.00579 -0.01100
Ca10 0.00946 -0.03363 -0.00655
Ca11 -0.01058 -0.00282 0.02294
Ca12 0.05219 -0.00686 -0.01258

strain xz -2%
stress -0.0621 -0.0284 -0.0551 -0.0540 -0.8699 -0.0921
ε∞ 3.241536 3.191188 3.128149 -0.002854 0.005370 -0.016614
O1 0.06798 -0.03492 0.01427
O2 -0.12872 0.04133 0.00542
O3 0.08262 0.04034 -0.08187
O4 -0.10633 -0.02310 -0.05432
O5 0.12803 -0.04144 0.02510
O6 -0.12847 0.06638 0.04506
O7 0.10172 0.02547 -0.04859
O8 -0.07234 -0.01948 -0.08145
O9 0.15473 -0.05794 0.00873
O10 -0.13304 0.02679 0.01697
O11 0.07013 0.05245 -0.05908
O12 -0.11613 -0.08678 -0.08550
Al1 0.20324 0.01482 0.02258
Al2 -0.31252 -0.03061 0.14858
Al3 0.24998 0.02151 0.22734
Al4 -0.14978 0.00392 -0.10311
Al5 0.14672 -0.03795 -0.14839
Al6 -0.19663 -0.05592 0.22309
Al7 0.29662 0.07237 0.20296
Al8 -0.20860 -0.00258 0.02539
Al9 0.19718 0.01028 -0.07633
Al10 -0.14486 0.01102 0.30891
Al11 0.29211 -0.00401 0.13799
Al12 -0.20648 0.00466 -0.03989
S1 0.00669 0.03064 -0.07030
S2 -0.03787 -0.02730 -0.04213
S3 0.04487 -0.02770 0.10971
S4 0.00180 0.00249 -0.18506
S5 -0.01460 0.00218 -0.19267
S6 -0.04224 0.13794 0.14074
S7 -0.00626 0.01030 -0.01705
S8 -0.02922 0.00496 -0.09113
S9 -0.07321 -0.12010 -0.26187
S10 -0.04308 0.01668 0.06897
S11 0.07682 -0.04275 -0.01793
S12 0.02324 -0.00783 -0.09522
Cl1 -0.04307 -0.00854 -0.03955
Cl2 0.03414 -0.03415 0.04672
Cl3 0.03770 0.01176 0.04123
Cl4 -0.02815 0.03379 0.02430
Cl5 -0.03618 0.03153 -0.04794
Cl6 0.02450 -0.03457 -0.01986
Cl7 0.04260 0.05333 0.06385
Cl8 0.04353 0.00527 -0.02001
Cl9 -0.04197 -0.00637 0.02103
Cl10 -0.03745 -0.05360 -0.06330
Cl11 -0.00061 -0.01536 0.04245
Cl12 0.00355 0.01799 -0.04086
Ca1 0.04937 -0.01724 0.01901
Ca2 -0.00986 0.00411 0.03627
Ca3 0.02381 0.05280 -0.00415
Ca4 -0.02221 -0.05389 -0.00821
Ca5 0.02330 -0.03209 -0.00504
Ca6 -0.07277 0.00561 -0.00610
Ca7 0.04657 -0.00401 -0.00501
Ca8 -0.05182 0.02175 -0.01773
Ca9 0.07048 -0.00306 0.01137
Ca10 -0.00966 0.03541 0.01165
Ca11 0.01101 0.00644 -0.02996
Ca12 -0.05093 0.00696 0.00990

strain xy +2%
stress -0.1247 -0.0923 0.0325 0.0078 0.0898 0.9988
ε∞ 3.244229 3.189487 3.128518 -0.001795 0.007008 -0.013627
O1 0.23208 -0.14995 0.06661
O2 0.20329 -0.15017 -0.05996
O3 0.11112 -0.25941 -0.05971
O4 0.05773 -0.16465 0.02851
O5 0.17600 -0.14901 0.06517
O6 0.19232 -0.13438 -0.08712
O7 0.08767 -0.19210 -0.02147
O8 0.07934 -0.20902 0.02474
O9 0.15823 -0.12095 0.06286
O10 0.16015 -0.10681 -0.04675
O11 0.09995 -0.19876 -0.06495
O12 0.11429 -0.24065 0.08218
Al1 -0.15342 0.18429 -0.00613
Al2 -0.11679 0.15197 -0.00289
Al3 -0.08539 0.17966 0.01430
Al4 -0.11684 0.08282 -0.01304
Al5 -0.15172 0.12991 0.01506
Al6 -0.16051 0.21851 0.02712
Al7 -0.15428 0.19519 -0.04471
Al8 -0.11941 0.13569 0.00066
Al9 -0.12009 0.14403 -0.00689
Al10 -0.12114 0.21008 -0.02544
Al11 -0.12624 0.15227 0.04651
Al12 -0.13388 0.19580 0.01034
S1 -0.07430 0.05095 -0.02884
S2 0.04966 -0.03245 0.03415
S3 -0.06253 0.05344 0.03413
S4 0.04410 -0.03716 -0.01686
S5 -0.02754 -0.03120 0.01123
S6 -0.03709 0.00404 -0.13773
S7 -0.03385 -0.02626 -0.02262
S8 0.00556 0.08058 -0.01711
S9 0.03369 -0.00925 0.12645
S10 0.00318 0.04771 -0.02326
S11 -0.04176 -0.05720 0.04784
S12 0.00018 0.04388 0.01383
Cl1 -0.03348 0.02256 0.00301
Cl2 -0.03304 -0.00302 0.03366
Cl3 0.03581 -0.02315 -0.00094
Cl4 0.03193 -0.03016 -0.03606
Cl5 0.03233 0.00726 -0.03124
Cl6 -0.03072 0.02727 0.03444
Cl7 -0.00980 -0.01562 -0.04880
Cl8 -0.02616 -0.04594 -0.00147
Cl9 0.02878 0.04434 -0.00016
Cl10 0.00879 0.01639 0.04659
Cl11 0.01111 0.00007 0.00561
Cl12 -0.01535 -0.00004 -0.00685
Ca1 0.00862 0.01437 0.01823
Ca2 0.02221 -0.00386 -0.00957
Ca3 0.02357 0.01663 -0.03769
Ca4 -0.02544 -0.01452 0.03795
Ca5 -0.01200 -0.04646 0.02980
Ca6 0.03287 0.02736 -0.00725
Ca7 0.00893 0.03071 -0.01376
Ca8 -0.00514 -0.01449 -0.02501
Ca9 -0.03969 -0.02811 0.00641
Ca10 0.03507 0.05449 -0.03646
Ca11 -0.01573 0.00597 0.00159
Ca12 -0.00519 -0.03350 0.01176

strain xy -2%
stress 0.0618 0.0271 -0.0660 -0.0117 -0.0924 -1.0007
ε∞ 3.245958 3.192867 3.128278 -0.001179 0.009884 -0.023033
O1 -0.22326 0.13272 -0.06023
O2 -0.18816 0.13267 0.05455
O3 -0.08791 0.25587 0.04587
O4 -0.04276 0.16273 -0.02147
O5 -0.16763 0.13533 -0.06304
O6 -0.18447 0.12199 0.08078
O7 -0.07852 0.18977 0.01864
O8 -0.06594 0.20346 -0.01978
O9 -0.14942 0.10895 -0.05544
O10 -0.15365 0.09385 0.04050
O11 -0.08390 0.18903 0.05740
O12 -0.10324 0.23628 -0.07367
Al1 0.13830 -0.16360 0.01766
Al2 0.09717 -0.14768 -0.00995
Al3 0.06623 -0.18077 -0.00294
Al4 0.11781 -0.07045 0.00634
Al5 0.14956 -0.11628 -0.01284
Al6 0.14009 -0.20881 -0.03211
Al7 0.14125 -0.18850 0.05598
Al8 0.11471 -0.11567 -0.00921
Al9 0.11283 -0.12833 0.01760
Al10 0.10359 -0.21139 0.02039
Al11 0.10702 -0.14721 -0.03573
Al12 0.12636 -0.18121 -0.02048
S1 0.07053 -0.04470 0.03313
S2 -0.04613 0.02723 -0.04034
S3 0.05580 -0.05134 -0.02995
S4 -0.03604 0.03339 0.01305
S5 0.03092 0.02969 -0.00888
S6 0.03966 -0.00203 0.13563
S7 0.03583 0.02243 0.02770
S8 -0.01110 -0.08559 0.01465
S9 -0.03449 0.00407 -0.12699
S10 -0.00789 -0.04867 0.02037
S11 0.04667 0.05896 -0.04209
S12 -0.00287 -0.04285 -0.01751
Cl1 0.03240 -0.02047 -0.00140
Cl2 0.03058 0.00675 -0.03016
Cl3 -0.03521 0.02226 0.00079
Cl4 -0.03404 0.02669 0.03883
Cl5 -0.03063 -0.01052 0.02812
Cl6 0.03413 -0.02571 -0.03565
Cl7 0.00973 0.01835 0.04605
Cl8 0.03208 0.04922 0.00403
Cl9 -0.03360 -0.04606 -0.00718
Cl10 -0.00957 -0.01940 -0.04470
Cl11 -0.01678 -0.00371 -0.00635
Cl12 0.02187 0.00462 0.00723
Ca1 -0.00901 -0.01580 -0.02761
Ca2 -0.02145 0.00044 -0.00020
Ca3 -0.02086 -0.01285 0.03515
Ca4 0.02134 0.01275 -0.03722
Ca5 0.01458 0.04665 -0.01813
Ca6 -0.03092 -0.02374 0.00011
Ca7 -0.01190 -0.03257 0.01232
Ca8 0.00285 0.01418 0.03223
Ca9 0.03954 0.02840 0.00177
Ca10 -0.03529 -0.05692 0.02665
Ca11 0.01492 -0.00126 0.00765
Ca12 0.00823 0.03531 -0.00994
```

For the strain xx, ε∞ xx has the slope (3.235373 − 3.255335)/0.02 = -0.9981. The slope of the inverse is −ε∞⁻¹ (slope) ε∞⁻¹. Here and for the indices, ε∞ is the unstrained one of the permittivity's run, from a mesh of 3×2×2, whose xx, yy, zz, yz, xz and xy are 3.2520, 3.1979, 3.1307, -0.0019, 0.0078, -0.0191. With the light's pairs xx, yy, zz, yz, xz and xy as rows and the strains as columns, and averaged over the symmetry, p with the atoms held is:

```
 0.094   0.114   0.095   0.006  -0.018   0.004
 0.097   0.125   0.078  -0.021   0.001   0.008
 0.118   0.119  -0.002  -0.008  -0.002  -0.001
 0.012  -0.012  -0.003  -0.020  -0.007   0.002
-0.006   0.005   0.001  -0.008  -0.015   0.007
 0.001   0.003  -0.008   0.004   0.008  -0.023
```

The strain's forces shift the atoms by the inverse of the force constants times those forces, and the Raman tensors turn the shifts into a further change of ε∞, 4π/V times their product. That adds:

```
 0.084   0.040   0.120   0.005   0.020  -0.003
 0.056   0.074   0.136   0.000  -0.008  -0.014
 0.076   0.077   0.216  -0.004  -0.002   0.006
-0.007   0.003   0.004   0.003   0.008   0.000
 0.005   0.002   0.009   0.001  -0.009  -0.007
 0.002   0.002   0.013  -0.002  -0.002  -0.003
```

So the whole tensor is:

```
 0.178   0.154   0.215   0.011   0.002   0.001
 0.153   0.199   0.214  -0.022  -0.006  -0.007
 0.194   0.196   0.215  -0.012  -0.004   0.005
 0.005  -0.009   0.001  -0.017   0.001   0.002
-0.001   0.006   0.010  -0.007  -0.024   0.000
 0.002   0.005   0.005   0.002   0.006  -0.025
```

The strain yy was repeated from a mesh of 4×3×2, which returned these values of ε∞ for its two senses:

```
3.238661 3.182388 3.116992 -0.000354 0.007894 -0.018919
3.262738 3.208688 3.140402 -0.002723 0.008949 -0.018618
```

Its largest entry is p₁₃ = 0.215. The tests of the frequencies move the ions' part by up to 0.0004, and the Raman tensors' error by up to 0.0097. That repeat moves its column by up to 0.0038. In quadrature, and rounded up, that is ±0.011. The cutoff and the size of the strains weren't tested.

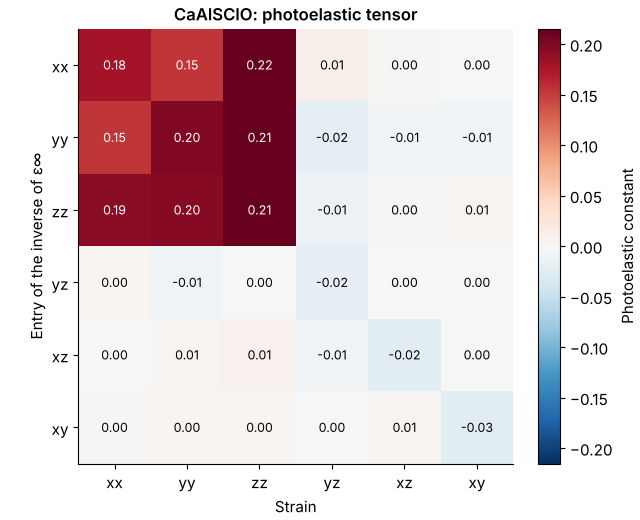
The photoelastic constants of polymorph S2 of CaAlSClO, with the atoms free: the change of each entry of the inverse of ε∞ for each strain.

The same stresses and forces give the elastic constants in GPa, with the atoms free:

```
95.9  23.7  15.6   1.8  -2.5  -3.0
23.7  91.5  19.8   2.0   1.6   0.6
15.6  19.8  52.8   0.4   0.0   1.6
 1.8   2.0   0.4  13.5  -0.5  -0.1
-2.5   1.6   0.0  -0.5  11.6   1.4
-3.0   0.6   1.6  -0.1   1.4  28.7
```

Their inverse gives the strains for a pressure of 1 GPa as -0.6574, -0.6077, -1.4746, 0.2224, -0.0533, 0.0318%. Through p, ε∞ then changes by 0.05565, 0.05539 and 0.05545 along x, y and z, and over 2n that is 0.01543, 0.01549 and 0.01567 in the index for each GPa.

Sound bends light in proportion to n⁶p²/ρv³. The density ρ is 2383 kg/m³, and the speed v of a compression along each axis, taken as √(C/ρ) with that axis's own constant, is 6342, 6197 and 4707 m/s. With the light's polarisation as rows and the sound's direction as columns, the figures in 10⁻¹⁵ s³/kg are:

```
1.80  1.44  6.42
1.26  2.28  6.02
1.90  2.08  5.68
```

That leaves out the coupling to shear waves along an axis of low symmetry.

The error bars are numerical, and rounded up. They leave out the functional's own error, which is usually the larger, and all effects of temperature.

```
Our DFT code, r²SCAN+rVV10, the stress and forces of a strained cell: 60 atoms (P1 at rest), 4×3×2 k-points, 500 eV, 16 s (median of 12 runs) on one NVIDIA GB200 GPU
Our DFT code, r²SCAN, ε∞ of a strained cell: 60 atoms (P1 at rest), 3×2×2 k-points, 500 eV, 65 s (median of 12 runs) on one NVIDIA GB200 GPU
Our DFT code, r²SCAN, ε∞ of a strained cell, from a finer mesh: 60 atoms (P1 at rest), 4×3×2 k-points, 500 eV, 113 s (median of 2 runs) on one NVIDIA GB200 GPU
```
